# Phonon polaritons: Cs15Na3Nb2V2AsPO24, polymorph F2

The nominal charges in Cs15Na3Nb2V2AsPO24 are Cs +1, Na +1, Nb +5, V +5, As +5, P +5 and O -2.

## Ordering F2-1 (P1)

It stands for 44% of the polymorph at 300 K. Its modes are its own, so what follows isn't averaged with other orderings.

The modes are from r²SCAN+rVV10, and the response to a field from r²SCAN, in our DFT code.

Light and a polar vibration of the same frequency mix into a phonon polariton. Its wave vector is k = 2πν√ε(ν), where ε(ν) is ε∞ plus each mode's S/(ν₀² − ν²). The strengths S follow from the Born charges and the modes, and are printed in the log of the infrared spectrum.

With ε∞ of 2.919, 2.908 and 2.914 along x, y and z, and without damping, these give the following. A dash marks a negative permittivity, at which no wave travels. Only the diagonal is used, which is approximate in a crystal of this low symmetry.

| cm⁻¹ | ε xx | ε yy | ε zz | k/2π along x, y, z's fields (cm⁻¹) |
| --- | --- | --- | --- | --- |
| 15.4 | 8.20 | 8.37 | 9.48 | 44 45 47 |
| 30.4 | 8.69 | 9.16 | 11.08 | 90 92 101 |
| 45.4 | 9.92 | 9.93 | 22.93 | 143 143 217 |
| 60.4 | 11.37 | 8.91 | -7.68 | 204 180 – |
| 75.4 | 12.92 | 12.04 | 9.18 | 271 262 228 |
| 90.4 | 17.87 | 14.46 | 17.98 | 382 344 383 |
| 105.4 | -22.88 | 15.29 | -0.63 | – 412 – |
| 120.4 | -4.65 | -0.08 | 8.12 | – – 343 |
| 135.4 | -9.65 | 0.79 | -5.37 | – 120 – |
| 150.4 | 6.33 | 7.40 | -0.09 | 378 409 – |
| 165.4 | 1.61 | 3.76 | 2.04 | 210 321 236 |
| 180.4 | 2.57 | 5.93 | 0.03 | 289 439 33 |
| 195.4 | 4.37 | 1.42 | -0.28 | 409 233 – |
| 210.4 | -0.10 | -0.59 | 1.75 | – – 278 |
| 225.4 | 4.71 | 2.29 | 4.14 | 489 341 459 |
| 240.4 | -4.94 | 1.69 | -10.73 | – 312 – |
| 255.4 | -0.45 | -1.21 | 1.77 | – – 340 |
| 270.4 | 2.88 | 2.78 | 2.66 | 459 451 441 |
| 285.4 | 4.41 | 2.91 | 3.13 | 600 487 505 |
| 300.4 | 1.71 | 3.19 | 3.58 | 393 536 568 |
| 315.4 | 2.52 | 0.29 | 4.07 | 501 170 636 |
| 330.4 | 0.55 | 2.59 | 2.11 | 245 532 480 |
| 345.4 | 2.67 | 2.93 | 2.80 | 564 591 578 |
| 360.4 | 4.25 | 3.91 | 3.28 | 743 713 653 |
| 375.4 | 3.11 | 4.68 | 3.83 | 662 812 734 |
| 390.4 | -0.96 | 0.61 | 2.84 | – 305 658 |
| 405.4 | 2.21 | 2.35 | 5.60 | 602 622 960 |
| 420.4 | 2.33 | 2.56 | 1.47 | 642 673 510 |
| 435.4 | 2.65 | 2.78 | 2.46 | 709 726 683 |
| 450.4 | 2.82 | 2.93 | 2.76 | 757 771 749 |
| 465.4 | 2.96 | 3.04 | 2.94 | 800 812 798 |
| 480.4 | 3.07 | 3.15 | 3.08 | 842 852 843 |
| 495.4 | 3.19 | 3.25 | 3.20 | 884 893 886 |
| 510.4 | 3.31 | 3.37 | 3.32 | 929 937 930 |
| 525.4 | 3.50 | 3.55 | 3.48 | 982 989 981 |
| 540.4 | 4.17 | 4.22 | 4.04 | 1104 1110 1087 |
| 555.4 | 2.99 | 4.25 | 3.15 | 960 1146 986 |
| 570.4 | 3.09 | 3.07 | 3.32 | 1003 999 1039 |
| 585.4 | 3.34 | 3.38 | 3.52 | 1069 1076 1098 |
| 600.4 | 3.49 | 3.55 | 3.67 | 1122 1131 1150 |
| 615.4 | 3.63 | 3.70 | 3.82 | 1173 1183 1203 |
| 630.4 | 3.78 | 3.86 | 4.00 | 1226 1238 1261 |
| 645.4 | 3.96 | 4.05 | 4.23 | 1284 1299 1327 |
| 660.4 | 4.19 | 4.30 | 4.53 | 1351 1369 1405 |
| 675.4 | 4.51 | 4.64 | 4.98 | 1434 1455 1507 |
| 690.4 | 5.02 | 5.20 | 5.76 | 1547 1574 1657 |
| 705.4 | 6.07 | 6.35 | 7.59 | 1739 1778 1943 |
| 720.4 | 11.78 | 15.28 | 20.22 | 2472 2816 3239 |
| 735.4 | -3.25 | -7.56 | -1.60 | – – – |
| 750.4 | -0.03 | 0.16 | -0.82 | – 299 – |
| 765.4 | 2.78 | 5.50 | 1.70 | 1276 1796 999 |
| 780.4 | 4.96 | 2.05 | 3.31 | 1738 1117 1419 |
| 795.4 | 6.83 | -1.55 | 3.99 | 2078 – 1589 |
| 810.4 | -38.40 | -6.97 | -8.58 | – – – |
| 825.4 | -1.06 | -0.51 | 1.96 | – – 1155 |
| 840.4 | 0.30 | 0.73 | 2.27 | 463 718 1265 |
| 855.4 | 0.98 | 1.26 | 0.21 | 849 961 390 |
| 870.4 | 1.43 | 1.60 | 1.24 | 1041 1100 968 |
| 885.4 | 1.72 | 1.83 | 1.64 | 1162 1199 1133 |
| 900.4 | 1.95 | 2.03 | 1.92 | 1256 1282 1246 |
| 915.4 | 2.12 | 2.18 | 2.09 | 1333 1352 1325 |
| 930.4 | 2.29 | 2.34 | 2.29 | 1407 1423 1407 |
| 945.4 | 2.46 | 2.51 | 2.51 | 1484 1499 1498 |
| 960.4 | 2.69 | 2.76 | 2.87 | 1576 1595 1628 |
| 975.4 | 3.11 | 3.28 | 4.15 | 1720 1766 1988 |
| 990.4 | 4.66 | 4.08 | -0.52 | 2139 2001 – |
| 1005.4 | -1.22 | -1.21 | 1.21 | – – 1107 |
| 1020.4 | 1.33 | 1.34 | 1.78 | 1176 1180 1361 |
| 1035.4 | 1.78 | 1.79 | 1.99 | 1383 1384 1459 |
| 1050.4 | 1.99 | 1.99 | 2.11 | 1482 1481 1524 |
| 1065.4 | 2.11 | 2.11 | 2.19 | 1549 1548 1576 |
| 1080.4 | 2.20 | 2.20 | 2.25 | 1602 1601 1622 |
| 1095.4 | 2.26 | 2.26 | 2.30 | 1648 1647 1662 |
| 1110.4 | 2.32 | 2.31 | 2.35 | 1690 1688 1700 |
| 1125.4 | 2.36 | 2.35 | 2.38 | 1728 1726 1737 |
| 1140.4 | 2.39 | 2.39 | 2.41 | 1764 1762 1771 |
| 1155.4 | 2.42 | 2.42 | 2.44 | 1799 1797 1805 |
| 1170.4 | 2.45 | 2.45 | 2.46 | 1833 1830 1837 |
| 1185.4 | 2.48 | 2.47 | 2.49 | 1865 1863 1869 |
| 1200.4 | 2.50 | 2.49 | 2.51 | 1897 1894 1900 |
| 1215.4 | 2.52 | 2.51 | 2.52 | 1929 1926 1931 |
| 1230.4 | 2.54 | 2.53 | 2.54 | 1959 1956 1961 |
| 1245.4 | 2.55 | 2.54 | 2.56 | 1990 1986 1991 |
| 1260.4 | 2.57 | 2.56 | 2.57 | 2020 2016 2021 |

Where some of the whole tensor's principal values are negative and others positive the crystal is hyperbolic, and guides light on cones. These are the ranges over which the number of negative values stays the same, leaving out those narrower than 3 cm⁻¹:

| From (cm⁻¹) | To (cm⁻¹) | Signs |
| --- | --- | --- |
| 117 | 121 | two negative |
| 153 | 157 | one principal value negative |
| 185 | 191 | one principal value negative |
| 194 | 198 | one principal value negative |
| 203 | 209 | one principal value negative |
| 229 | 233 | one principal value negative |
| 239 | 246 | one principal value negative |
| 253 | 259 | one principal value negative |
| 306 | 310 | one principal value negative |
| 388 | 392 | one principal value negative |
| 410 | 415 | one principal value negative |
| 728 | 734 | one principal value negative |
| 734 | 740 | two negative |
| 747 | 756 | one principal value negative |
| 772 | 777 | one principal value negative |
| 792 | 797 | one principal value negative |
| 806 | 809 | two negative |
| 810 | 814 | all three negative |
| 814 | 820 | two negative |
| 831 | 835 | one principal value negative |
| 846 | 854 | one principal value negative |
| 984 | 993 | one principal value negative |
| 1000 | 1008 | two negative |

A flat face binds a surface polariton near where ε rises through −1, and a small sphere resonates where it rises through −2. Taking each axis as if it were isotropic, and leaving out crossings that lie within 1 cm⁻¹ of a mode with strength along that axis:

| Axis | ε = −1 (cm⁻¹) | ε = −2 (cm⁻¹) |
| --- | --- | --- |
| x | 100, 137, 154, 202, 205, 210, 230, 241, 255, 295, 297, 390, 729, 736, 748, 790, 1006 | 100, 121, 137, 153, 201, 204, 241, 255, 294, 297, 390, 728, 736, 747, 1004 |
| y | 120, 131, 154, 202, 205, 210, 256, 308, 380, 386, 723, 736, 748, 776, 796, 805, 818, 824, 1006 | 119, 131, 154, 201, 205, 255, 307, 380, 386, 723, 736, 747, 775, 795, 805, 815, 1004 |
| z | 108, 133, 136, 195, 230, 244, 294, 322, 413, 736, 750, 815, 824, 851, 990 | 108, 133, 136, 194, 202, 243, 321, 413, 735, 748, 814, 849, 988 |

With a break of under 0.5 cm⁻¹ taken as none, the widest band in which ε is under −1 is 809.4–825.5 cm⁻¹ along x, 809.4–818.0 cm⁻¹ along y and 725.3–735.8 cm⁻¹ along z. Such a band can end within 1 cm⁻¹ of a mode, and so at a crossing that the table leaves out.

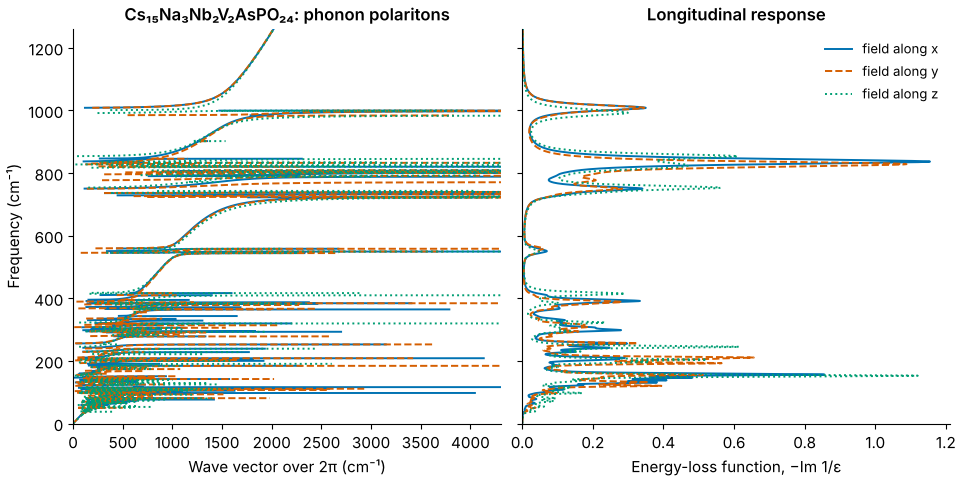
Left: the dispersion of light in ordering F2-1 (P1), without damping, for a field along each Cartesian axis. No wave travels where a curve is missing. Right: the energy-loss function with the assumed widths, which peaks at the longitudinal frequencies.

The widest ranges over which it is hyperbolic without a break, on a grid with steps of 0.21 cm⁻¹, are 725–740, 185–198 and 134–146 cm⁻¹.

## Ordering F2-16 (P1)

It stands for 30% of the polymorph at 300 K. Its modes are its own, so what follows isn't averaged with other orderings.

The modes are from r²SCAN+rVV10, and the response to a field from r²SCAN, in our DFT code.

Light and a polar vibration of the same frequency mix into a phonon polariton. Its wave vector is k = 2πν√ε(ν), where ε(ν) is ε∞ plus each mode's S/(ν₀² − ν²). The strengths S follow from the Born charges and the modes, and are printed in the log of the infrared spectrum.

With ε∞ of 2.920, 2.909 and 2.917 along x, y and z, and without damping, these give the following. A dash marks a negative permittivity, at which no wave travels. Only the diagonal is used, which is approximate in a crystal of this low symmetry.

| cm⁻¹ | ε xx | ε yy | ε zz | k/2π along x, y, z's fields (cm⁻¹) |
| --- | --- | --- | --- | --- |
| 15.4 | 8.29 | 8.24 | 9.19 | 44 44 47 |
| 30.4 | 8.83 | 8.90 | 10.13 | 90 91 97 |
| 45.4 | 9.87 | 10.20 | 52.20 | 143 145 328 |
| 60.4 | 12.88 | 7.18 | 16.72 | 217 162 247 |
| 75.4 | 14.11 | 14.43 | 9.83 | 283 286 236 |
| 90.4 | 21.63 | 14.74 | 14.18 | 420 347 340 |
| 105.4 | 7.35 | 9.93 | -4.00 | 286 332 – |
| 120.4 | -3.67 | -7.40 | -5.54 | – – – |
| 135.4 | 6.61 | 3.17 | 11.06 | 348 241 450 |
| 150.4 | -1.99 | 0.02 | -0.73 | – 21 – |
| 165.4 | 1.63 | 5.31 | 2.03 | 211 381 236 |
| 180.4 | 2.84 | 8.51 | 2.77 | 304 526 300 |
| 195.4 | 4.03 | 0.91 | -0.16 | 392 186 – |
| 210.4 | 0.73 | 0.82 | 1.49 | 180 190 257 |
| 225.4 | 5.66 | 2.36 | 4.36 | 536 346 471 |
| 240.4 | 27.89 | 7.28 | 46.92 | 1270 649 1647 |
| 255.4 | 0.40 | 0.31 | 1.70 | 161 142 333 |
| 270.4 | 2.79 | 2.80 | 2.68 | 452 453 443 |
| 285.4 | 4.34 | 2.36 | 2.71 | 594 438 470 |
| 300.4 | 1.94 | 2.86 | 2.93 | 418 508 514 |
| 315.4 | 2.88 | 2.26 | 4.24 | 535 474 650 |
| 330.4 | 5.23 | 3.74 | 2.59 | 756 639 532 |
| 345.4 | 2.72 | 2.92 | 2.83 | 570 590 581 |
| 360.4 | 3.23 | 2.80 | 3.42 | 647 604 666 |
| 375.4 | -3.11 | 3.91 | 3.72 | – 742 724 |
| 390.4 | 1.57 | 10.24 | 1.57 | 489 1249 489 |
| 405.4 | 2.18 | 1.90 | 1.38 | 598 559 475 |
| 420.4 | 2.50 | 2.52 | 2.33 | 665 667 641 |
| 435.4 | 2.72 | 2.77 | 2.65 | 719 724 709 |
| 450.4 | 2.87 | 2.92 | 2.84 | 763 770 759 |
| 465.4 | 2.99 | 3.05 | 2.98 | 805 812 804 |
| 480.4 | 3.10 | 3.16 | 3.10 | 846 854 846 |
| 495.4 | 3.21 | 3.27 | 3.21 | 887 895 887 |
| 510.4 | 3.33 | 3.39 | 3.32 | 931 940 930 |
| 525.4 | 3.50 | 3.57 | 3.48 | 983 993 980 |
| 540.4 | 4.13 | 4.31 | 4.01 | 1098 1122 1083 |
| 555.4 | 2.99 | 4.32 | 3.15 | 960 1154 986 |
| 570.4 | 3.15 | 3.05 | 3.31 | 1012 996 1038 |
| 585.4 | 3.38 | 3.38 | 3.51 | 1076 1075 1096 |
| 600.4 | 3.53 | 3.55 | 3.65 | 1128 1131 1148 |
| 615.4 | 3.67 | 3.71 | 3.80 | 1179 1185 1200 |
| 630.4 | 3.82 | 3.87 | 3.97 | 1232 1240 1256 |
| 645.4 | 4.00 | 4.07 | 4.18 | 1291 1301 1320 |
| 660.4 | 4.23 | 4.32 | 4.46 | 1359 1372 1395 |
| 675.4 | 4.56 | 4.67 | 4.88 | 1443 1459 1491 |
| 690.4 | 5.09 | 5.24 | 5.58 | 1558 1580 1631 |
| 705.4 | 6.17 | 6.41 | 7.16 | 1753 1786 1887 |
| 720.4 | 11.44 | 15.69 | 15.97 | 2437 2853 2879 |
| 735.4 | -3.30 | -10.71 | -0.89 | – – – |
| 750.4 | -0.07 | 0.16 | -0.71 | – 303 – |
| 765.4 | 2.85 | 4.47 | 1.88 | 1291 1619 1048 |
| 780.4 | 5.59 | -12.74 | 3.64 | 1846 – 1489 |
| 795.4 | 1.56 | -1.81 | 3.95 | 993 – 1580 |
| 810.4 | -27.14 | 3.50 | 3.65 | – 1517 1549 |
| 825.4 | -1.40 | -1.32 | -2.30 | – – – |
| 840.4 | 0.19 | 0.24 | -1.87 | 366 416 – |
| 855.4 | 1.01 | 1.16 | 0.70 | 861 923 714 |
| 870.4 | 1.45 | 1.55 | 1.29 | 1047 1083 987 |
| 885.4 | 1.73 | 1.80 | 1.63 | 1165 1189 1130 |
| 900.4 | 1.95 | 2.00 | 1.89 | 1258 1274 1237 |
| 915.4 | 2.13 | 2.17 | 2.07 | 1335 1347 1318 |
| 930.4 | 2.29 | 2.33 | 2.26 | 1409 1419 1400 |
| 945.4 | 2.47 | 2.50 | 2.48 | 1486 1495 1490 |
| 960.4 | 2.70 | 2.74 | 2.84 | 1578 1590 1618 |
| 975.4 | 3.12 | 3.25 | 4.04 | 1722 1758 1961 |
| 990.4 | 4.64 | 4.00 | -0.66 | 2133 1981 – |
| 1005.4 | -1.23 | -1.29 | 1.19 | – – 1099 |
| 1020.4 | 1.33 | 1.33 | 1.77 | 1175 1177 1358 |
| 1035.4 | 1.78 | 1.78 | 1.98 | 1383 1383 1457 |
| 1050.4 | 1.99 | 1.99 | 2.10 | 1482 1481 1523 |
| 1065.4 | 2.11 | 2.11 | 2.19 | 1549 1548 1575 |
| 1080.4 | 2.20 | 2.19 | 2.25 | 1602 1601 1620 |
| 1095.4 | 2.26 | 2.26 | 2.30 | 1648 1646 1661 |
| 1110.4 | 2.32 | 2.31 | 2.34 | 1690 1687 1700 |
| 1125.4 | 2.36 | 2.35 | 2.38 | 1728 1726 1736 |
| 1140.4 | 2.39 | 2.39 | 2.41 | 1765 1762 1770 |
| 1155.4 | 2.43 | 2.42 | 2.44 | 1799 1797 1804 |
| 1170.4 | 2.45 | 2.44 | 2.46 | 1833 1830 1837 |
| 1185.4 | 2.48 | 2.47 | 2.48 | 1866 1863 1869 |
| 1200.4 | 2.50 | 2.49 | 2.50 | 1898 1894 1900 |
| 1215.4 | 2.52 | 2.51 | 2.52 | 1929 1925 1931 |
| 1230.4 | 2.54 | 2.53 | 2.54 | 1960 1956 1961 |
| 1245.4 | 2.55 | 2.54 | 2.56 | 1990 1986 1991 |
| 1260.4 | 2.57 | 2.56 | 2.57 | 2020 2016 2021 |

Where some of the whole tensor's principal values are negative and others positive the crystal is hyperbolic, and guides light on cones. These are the ranges over which the number of negative values stays the same, leaving out those narrower than 3 cm⁻¹:

| From (cm⁻¹) | To (cm⁻¹) | Signs |
| --- | --- | --- |
| 116 | 120 | two negative |
| 124 | 127 | one principal value negative |
| 151 | 154 | two negative |
| 155 | 159 | one principal value negative |
| 185 | 191 | one principal value negative |
| 191 | 195 | two negative |
| 195 | 198 | one principal value negative |
| 203 | 207 | one principal value negative |
| 208 | 211 | one principal value negative |
| 228 | 233 | one principal value negative |
| 241 | 247 | one principal value negative |
| 251 | 258 | one principal value negative |
| 374 | 377 | one principal value negative |
| 397 | 400 | one principal value negative |
| 729 | 734 | one principal value negative |
| 734 | 740 | two negative |
| 743 | 746 | all three negative |
| 748 | 756 | one principal value negative |
| 778 | 786 | one principal value negative |
| 793 | 799 | one principal value negative |
| 809 | 815 | one principal value negative |
| 820 | 825 | all three negative |
| 838 | 846 | one principal value negative |
| 985 | 993 | one principal value negative |
| 1000 | 1008 | two negative |

A flat face binds a surface polariton near where ε rises through −1, and a small sphere resonates where it rises through −2. Taking each axis as if it were isotropic, and leaving out crossings that lie within 1 cm⁻¹ of a mode with strength along that axis:

| Axis | ε = −1 (cm⁻¹) | ε = −2 (cm⁻¹) |
| --- | --- | --- |
| x | 100, 104, 109, 115, 129, 143, 155, 209, 229, 243, 254, 297, 376, 381, 385, 729, 736, 748, 791, 814, 1006 | 100, 104, 109, 121, 129, 154, 209, 229, 242, 253, 297, 376, 380, 729, 736, 747, 791, 814, 824, 1004 |
| y | 118, 123, 129, 143, 153, 192, 205, 254, 307, 393, 397, 724, 736, 748, 785, 790, 796, 816, 1006 | 101, 118, 129, 152, 204, 253, 392, 723, 736, 747, 785, 795, 816, 824, 1004 |
| z | 84, 129, 153, 195, 245, 322, 399, 735, 750, 831, 842, 990 | 84, 121, 129, 143, 152, 194, 244, 398, 742, 748, 827, 840, 989 |

With a break of under 0.5 cm⁻¹ taken as none, the widest band in which ε is under −1 is 817.4–828.7 cm⁻¹ along x, 817.4–826.4 cm⁻¹ along y and 817.4–828.4 cm⁻¹ along z. Such a band can end within 1 cm⁻¹ of a mode, and so at a crossing that the table leaves out.

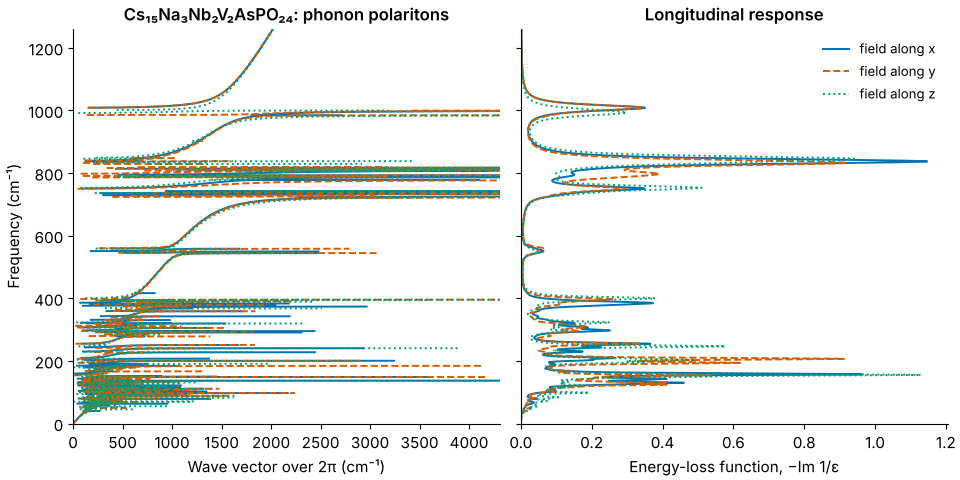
Left: the dispersion of light in ordering F2-16 (P1), without damping, for a field along each Cartesian axis. No wave travels where a curve is missing. Right: the energy-loss function with the assumed widths, which peaks at the longitudinal frequencies.

The widest ranges over which it is hyperbolic without a break, on a grid with steps of 0.21 cm⁻¹, are 134–159, 94–111 and 185–198 cm⁻¹.

## Ordering F2-38 (P1)

It stands for 25% of the polymorph at 300 K. Its modes are its own, so what follows isn't averaged with other orderings.

The modes are from r²SCAN+rVV10, and the response to a field from r²SCAN, in our DFT code.

Light and a polar vibration of the same frequency mix into a phonon polariton. Its wave vector is k = 2πν√ε(ν), where ε(ν) is ε∞ plus each mode's S/(ν₀² − ν²). The strengths S follow from the Born charges and the modes, and are printed in the log of the infrared spectrum.

With ε∞ of 2.916, 2.908 and 2.905 along x, y and z, and without damping, these give the following. A dash marks a negative permittivity, at which no wave travels. Only the diagonal is used, which is approximate in a crystal of this low symmetry.

| cm⁻¹ | ε xx | ε yy | ε zz | k/2π along x, y, z's fields (cm⁻¹) |
| --- | --- | --- | --- | --- |
| 15.4 | 8.50 | 8.98 | 11.98 | 45 46 53 |
| 30.4 | 9.13 | 9.68 | 7.75 | 92 95 85 |
| 45.4 | 6.11 | 9.24 | 11.28 | 112 138 152 |
| 60.4 | 16.98 | 20.31 | 11.55 | 249 272 205 |
| 75.4 | 11.80 | 2.06 | -20.34 | 259 108 – |
| 90.4 | 16.80 | 21.74 | 2.84 | 370 421 152 |
| 105.4 | 19.12 | 6.23 | 7.20 | 461 263 283 |
| 120.4 | -6.29 | -7.90 | -1.15 | – – – |
| 135.4 | 0.10 | -1.17 | -0.04 | 43 – – |
| 150.4 | 0.61 | 8.58 | -0.64 | 117 441 – |
| 165.4 | 2.21 | 2.64 | 6.25 | 246 269 413 |
| 180.4 | 2.36 | 1.09 | -0.51 | 277 188 – |
| 195.4 | 3.94 | 1.14 | 3.74 | 388 209 378 |
| 210.4 | 2.95 | 1.37 | 4.18 | 361 247 430 |
| 225.4 | 2.48 | 2.10 | 0.17 | 355 327 94 |
| 240.4 | 6.08 | 2.77 | 4.36 | 593 400 502 |
| 255.4 | 2.03 | 4.00 | 0.62 | 364 511 200 |
| 270.4 | 3.10 | 3.07 | 2.37 | 476 474 416 |
| 285.4 | 3.59 | 3.16 | 2.98 | 541 507 492 |
| 300.4 | 13.26 | 5.11 | 9.73 | 1094 679 937 |
| 315.4 | -2.21 | -0.49 | 2.33 | – – 482 |
| 330.4 | 1.70 | 2.45 | 2.77 | 430 518 550 |
| 345.4 | 3.09 | 2.96 | 2.58 | 607 595 554 |
| 360.4 | 3.24 | 3.41 | 3.18 | 649 665 643 |
| 375.4 | 3.15 | 4.40 | 2.52 | 666 788 596 |
| 390.4 | 0.52 | -21.14 | -7.25 | 281 – – |
| 405.4 | 2.12 | 2.15 | 16.44 | 591 595 1644 |
| 420.4 | 2.42 | 2.47 | 1.81 | 654 661 566 |
| 435.4 | 2.69 | 2.73 | 2.48 | 714 720 686 |
| 450.4 | 2.85 | 2.89 | 2.74 | 761 766 746 |
| 465.4 | 2.98 | 3.01 | 2.91 | 803 807 793 |
| 480.4 | 3.09 | 3.12 | 3.03 | 845 848 837 |
| 495.4 | 3.20 | 3.22 | 3.15 | 887 890 879 |
| 510.4 | 3.33 | 3.35 | 3.26 | 932 934 921 |
| 525.4 | 3.54 | 3.56 | 3.39 | 989 991 968 |
| 540.4 | 6.35 | 8.52 | 4.29 | 1362 1577 1119 |
| 555.4 | 2.53 | 3.08 | 3.92 | 883 975 1099 |
| 570.4 | 3.14 | 3.22 | 2.52 | 1010 1024 906 |
| 585.4 | 3.35 | 3.45 | 3.27 | 1071 1087 1059 |
| 600.4 | 3.49 | 3.59 | 3.48 | 1122 1137 1121 |
| 615.4 | 3.63 | 3.72 | 3.65 | 1172 1187 1175 |
| 630.4 | 3.77 | 3.87 | 3.81 | 1224 1241 1231 |
| 645.4 | 3.94 | 4.06 | 4.01 | 1280 1300 1293 |
| 660.4 | 4.14 | 4.29 | 4.27 | 1344 1368 1364 |
| 675.4 | 4.42 | 4.62 | 4.63 | 1420 1452 1454 |
| 690.4 | 4.84 | 5.15 | 5.25 | 1519 1566 1581 |
| 705.4 | 5.61 | 6.18 | 6.64 | 1670 1754 1818 |
| 720.4 | 9.51 | 12.22 | 22.35 | 2222 2518 3406 |
| 735.4 | 15.59 | -10.70 | 6.79 | 2904 – 1917 |
| 750.4 | 2.70 | 0.50 | -0.08 | 1233 532 – |
| 765.4 | 1.85 | 3.57 | 1.21 | 1040 1447 842 |
| 780.4 | 23.72 | 243.01 | 4.63 | 3801 12166 1679 |
| 795.4 | 14.71 | 49.40 | 8.45 | 3050 5590 2312 |
| 810.4 | -4.66 | -2.10 | 8.50 | – – 2363 |
| 825.4 | -0.72 | -0.26 | 1.04 | – – 843 |
| 840.4 | 0.25 | 0.54 | 2.12 | 419 617 1224 |
| 855.4 | 1.03 | 1.15 | -2.01 | 868 918 – |
| 870.4 | 1.44 | 1.51 | 0.63 | 1045 1070 694 |
| 885.4 | 1.71 | 1.76 | 1.30 | 1159 1176 1009 |
| 900.4 | 1.92 | 1.96 | 1.67 | 1248 1262 1162 |
| 915.4 | 2.09 | 2.13 | 1.88 | 1324 1336 1255 |
| 930.4 | 2.25 | 2.30 | 2.08 | 1396 1410 1342 |
| 945.4 | 2.42 | 2.49 | 2.27 | 1470 1493 1424 |
| 960.4 | 2.63 | 2.81 | 2.50 | 1557 1610 1519 |
| 975.4 | 3.00 | 3.90 | 3.09 | 1689 1926 1715 |
| 990.4 | 4.46 | 0.64 | 1.89 | 2093 793 1363 |
| 1005.4 | 0.33 | 2.03 | 2.93 | 581 1432 1721 |
| 1020.4 | 1.10 | 1.25 | 0.71 | 1072 1142 861 |
| 1035.4 | 1.77 | 1.87 | 1.76 | 1378 1416 1374 |
| 1050.4 | 1.99 | 2.05 | 2.00 | 1483 1505 1487 |
| 1065.4 | 2.12 | 2.16 | 2.13 | 1551 1565 1555 |
| 1080.4 | 2.20 | 2.23 | 2.21 | 1604 1614 1607 |
| 1095.4 | 2.27 | 2.29 | 2.27 | 1650 1657 1652 |
| 1110.4 | 2.32 | 2.33 | 2.32 | 1691 1696 1692 |
| 1125.4 | 2.36 | 2.37 | 2.36 | 1729 1733 1729 |
| 1140.4 | 2.40 | 2.40 | 2.40 | 1765 1768 1765 |
| 1155.4 | 2.43 | 2.43 | 2.43 | 1800 1802 1799 |
| 1170.4 | 2.45 | 2.46 | 2.45 | 1833 1835 1832 |
| 1185.4 | 2.48 | 2.48 | 2.47 | 1866 1867 1865 |
| 1200.4 | 2.50 | 2.50 | 2.49 | 1897 1898 1896 |
| 1215.4 | 2.52 | 2.52 | 2.51 | 1929 1929 1927 |
| 1230.4 | 2.54 | 2.54 | 2.53 | 1959 1959 1957 |
| 1245.4 | 2.55 | 2.55 | 2.55 | 1989 1989 1987 |
| 1260.4 | 2.57 | 2.57 | 2.56 | 2019 2019 2017 |
| 1275.4 | 2.58 | 2.58 | 2.57 | 2049 2048 2047 |

Where some of the whole tensor's principal values are negative and others positive the crystal is hyperbolic, and guides light on cones. These are the ranges over which the number of negative values stays the same, leaving out those narrower than 3 cm⁻¹:

| From (cm⁻¹) | To (cm⁻¹) | Signs |
| --- | --- | --- |
| 93 | 96 | one principal value negative |
| 128 | 132 | two negative |
| 135 | 140 | one principal value negative |
| 140 | 143 | one principal value negative |
| 148 | 151 | one principal value negative |
| 154 | 158 | one principal value negative |
| 189 | 196 | one principal value negative |
| 203 | 211 | one principal value negative |
| 217 | 221 | one principal value negative |
| 244 | 248 | one principal value negative |
| 250 | 254 | one principal value negative |
| 384 | 389 | one principal value negative |
| 407 | 411 | one principal value negative |
| 723 | 728 | one principal value negative |
| 734 | 739 | one principal value negative |
| 742 | 750 | two negative |
| 750 | 755 | one principal value negative |
| 756 | 763 | one principal value negative |
| 799 | 803 | one principal value negative |
| 806 | 814 | two negative |
| 824 | 828 | two negative |
| 849 | 864 | one principal value negative |
| 984 | 992 | one principal value negative |
| 999 | 1007 | one principal value negative |
| 1014 | 1021 | one principal value negative |

A flat face binds a surface polariton near where ε rises through −1, and a small sphere resonates where it rises through −2. Taking each axis as if it were isotropic, and leaving out crossings that lie within 1 cm⁻¹ of a mode with strength along that axis:

| Axis | ε = −1 (cm⁻¹) | ε = −2 (cm⁻¹) |
| --- | --- | --- |
| x | 101, 124, 134, 146, 149, 152, 204, 232, 303, 321, 386, 550, 746, 760, 789, 816, 824, 1003, 1015 | 101, 121, 123, 146, 149, 204, 232, 302, 385, 746, 759, 789, 815, 820, 1002 |
| y | 95, 104, 124, 136, 153, 155, 193, 206, 259, 291, 386, 737, 747, 783, 801, 812, 988, 1015 | 95, 123, 134, 153, 192, 205, 291, 386, 737, 746, 783, 801, 811, 987, 1015 |
| z | 124, 135, 146, 150, 168, 204, 219, 225, 253, 321, 410, 566, 726, 749, 758, 799, 818, 823, 832, 858, 985, 1017 | 102, 124, 134, 145, 149, 204, 219, 224, 252, 321, 409, 726, 747, 757, 823, 855, 985, 1016 |

With a break of under 0.5 cm⁻¹ taken as none, the widest band in which ε is under −1 is 802.8–815.9 cm⁻¹ along x, 802.8–811.6 cm⁻¹ along y and 739.3–748.8 cm⁻¹ along z. Such a band can end within 1 cm⁻¹ of a mode, and so at a crossing that the table leaves out.

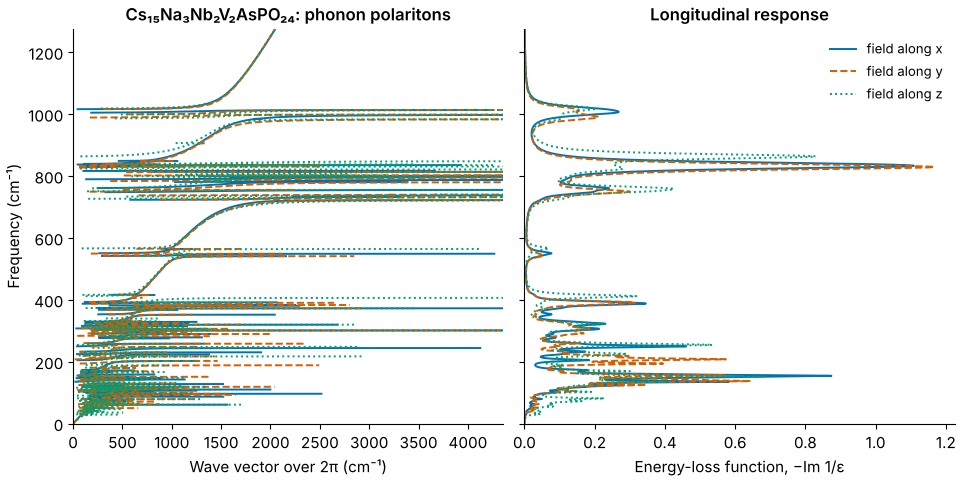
Left: the dispersion of light in ordering F2-38 (P1), without damping, for a field along each Cartesian axis. No wave travels where a curve is missing. Right: the energy-loss function with the assumed widths, which peaks at the longitudinal frequencies.

The widest ranges over which it is hyperbolic without a break, on a grid with steps of 0.21 cm⁻¹, are 742–763, 796–814 and 849–864 cm⁻¹.
